# Isotope shifts of the vibrations: RbYbAu3, polymorph S2

The nominal charges in RbYbAu3 are Rb +1, Yb +2 and Au -1.

The state of this polymorph that was run is S9.

The modes are from r²SCAN+rVV10, in our DFT code. The log of the vibrations tells of the occupations.

Changing an isotope changes the masses and leaves the force constants alone, so the shifts show which atoms each line belongs to. The dynamical matrix was built again from the force constants that were calculated for the vibrations at Γ, with each of the elements below in turn given another mass, and modes were paired by the overlap of their eigenvectors. A star marks a pair whose squared overlap is under 0.7, where the new mass mixes neighbouring modes and the shift means little. The masses are physical constants.

| Element | Usual mass (amu) | Substituted mass (amu) |
| --- | --- | --- |
| Rb | 85.468 | 86.909 |

| cm⁻¹ | Symmetry | Rb's share (%), and shift with ⁸⁷Rb (cm⁻¹) |
| --- | --- | --- |
| 21.5 | Ag | 22, -0.04 |
| 21.6 | Ag | 22, -0.04 |
| 28.0 | Ag | 0, 0.00 |
| 32.7 | Au | 0, 0.00 |
| 40.1 | Ag | 16, -0.06 |
| 41.7 | Au | 55, -0.20 |
| 41.8 | Au | 56, -0.20 |
| 45.5 | Ag | 0, 0.00 |
| 49.5 | Ag | 77, -0.32 |
| 49.5 | Ag | 77, -0.32 |
| 54.8 | Au | 34, -0.15 |
| 54.8 | Au | 34, -0.15 |
| 66.1 | Au | 15, -0.08 |
| 80.7 | Au | 47, -0.32 |
| 83.2 | Ag | 78, -0.54 |
| 89.2 | Ag | 1, -0.01 |
| 89.3 | Ag | 1, -0.01 |
| 89.9 | Au | 28, -0.20 |
| 93.8 | Au | 1, 0.00 |
| 93.9 | Au | 1, 0.00 |
| 107.0 | Ag | 6, -0.05 |
| 130.8 | Ag | 0, 0.00 |
| 130.8 | Ag | 0, 0.00 |
| 130.9 | Au | 0, 0.00 |
| 130.9 | Au | 0, 0.00 |
| 135.8 | Ag | 0, 0.00 |
| 135.9 | Ag | 0, 0.00 |

For a small change of mass, or a mode that the element dominates, and unless the mode mixes with a near one of its own symmetry, a shift is close to ω[√(1 − s(1 − m/m′)) − 1], where m and m′ are the two masses and s is the element's share of the kinetic energy. That is exact for a diatomic molecule, and for any mode to first order in the change of mass. For the mode at 83 cm⁻¹ (Ag) with ⁸⁷Rb that is 83.2 × [√(1 − 0.782 × 0.0166) − 1] = -0.54 cm⁻¹, against -0.54 from the whole matrix. The shifts are harmonic, and leave out the change of volume and the disorder of a mixture of isotopes.

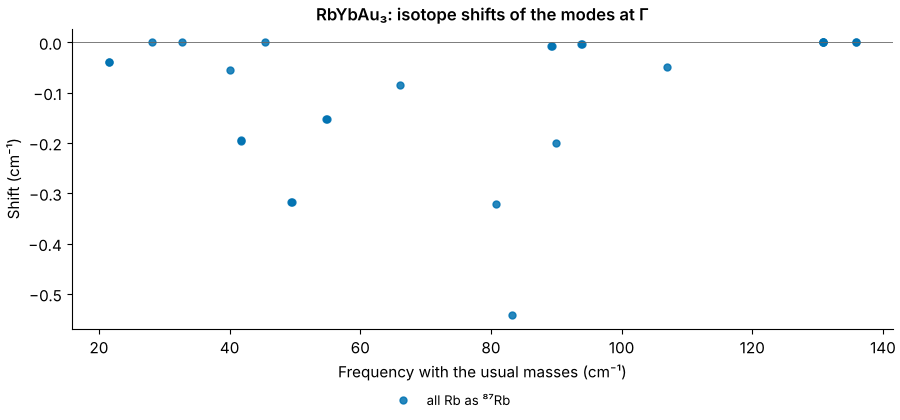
How far each real mode at Γ of polymorph S2 of RbYbAu3 moves when all atoms of one element are given another isotope's mass.
